# Photoelasticity: Mn3VSb3O13, polymorph F3

The nominal charges in Mn3VSb3O13 are Mn +2, V +5, Sb +5 and O -2.

The state of this polymorph that was run is F3-1.

The modes are from r²SCAN+rVV10 with a Hubbard U of 4.57 eV on Mn and 5.28 eV on V, and the response to a field from HSE06, in our DFT code. The log of the vibrations tells of the spins and the U.

A strain changes the refractive indices. The photoelastic tensor p is the slope of the inverse of ε∞ against the strain.

The relaxed cell was strained in each of the six ways, in both senses, with the atoms held at their fractional places. The stress in GPa, positive in tension, and the forces in eV/Å are from r²SCAN+rVV10 with a Hubbard U of 4.57 eV on Mn and 5.28 eV on V on a mesh of 7×7×4 k-points. ε∞ is from HSE06 on a mesh of 3×3×2. Shears are engineering strains, and tensors are listed as xx, yy, zz, yz, xz and xy. Our DFT code returned:

```
strain xx +1%
stress 3.2218 1.1498 1.3090 -0.1025 -0.2095 0.0592
ε∞ 4.340424 4.175842 4.245197 0.082661 -0.113909 0.000661
O1 0.11743 -0.03350 0.00413
O2 0.11546 -0.00651 -0.03076
O3 -0.04662 0.04398 -0.04987
O4 -0.14935 -0.02054 -0.03712
O5 0.27072 0.05662 -0.14023
O6 -0.05024 -0.00225 0.01213
O7 0.15728 0.02354 0.04677
O8 0.08229 0.02485 -0.03327
O9 -0.08195 0.04098 -0.04156
O10 -0.06114 -0.03002 -0.00105
O11 -0.13316 0.03778 0.03217
O12 -0.09521 -0.03398 0.02326
O13 0.05382 -0.04195 0.04681
V1 -0.26893 0.02631 0.20992
Mn1 0.02065 0.01110 0.02079
Mn2 0.11115 -0.02852 -0.05757
Mn3 0.01995 0.00763 -0.06418
Sb1 -0.02874 -0.09087 0.03231
Sb2 -0.05890 0.00962 -0.05613
Sb3 0.02547 0.00574 0.08347

strain xx -1%
stress -3.3900 -1.2658 -1.4430 0.1163 0.2372 -0.0813
ε∞ 4.245328 4.154974 4.213831 0.074771 -0.121120 0.002112
O1 -0.11629 0.03553 -0.00581
O2 -0.11690 0.00543 0.03007
O3 0.05612 -0.05066 0.05726
O4 0.15841 0.02139 0.03956
O5 -0.29802 -0.06439 0.15762
O6 0.05169 0.00077 -0.01187
O7 -0.16306 -0.02711 -0.04967
O8 -0.08369 -0.02496 0.03335
O9 0.08241 -0.04072 0.04350
O10 0.06551 0.03538 -0.00115
O11 0.13977 -0.03965 -0.04183
O12 0.09627 0.03627 -0.02384
O13 -0.06508 0.04964 -0.05618
V1 0.29131 -0.02626 -0.22937
Mn1 -0.01952 -0.01259 -0.02323
Mn2 -0.11636 0.03133 0.06853
Mn3 -0.02089 -0.00947 0.06972
Sb1 0.02632 0.09585 -0.03108
Sb2 0.06457 -0.01145 0.06340
Sb3 -0.03258 -0.00431 -0.08898

strain yy +1%
stress 1.1499 3.3879 1.1258 -0.0488 -0.0218 -0.0306
ε∞ 4.298888 4.201524 4.245632 0.081224 -0.117666 0.006792
O1 0.12201 -0.19622 0.03656
O2 0.03989 -0.07732 0.01227
O3 0.00647 0.04546 0.01075
O4 -0.05714 -0.04098 0.00482
O5 0.03868 0.07100 -0.03211
O6 0.00522 0.01833 0.00811
O7 0.05991 0.04610 -0.00591
O8 0.05110 0.06814 0.00251
O9 -0.07117 0.02254 -0.04742
O10 -0.00801 -0.05567 -0.01548
O11 -0.08847 0.17355 -0.01486
O12 -0.05280 -0.05259 0.00868
O13 0.01293 -0.01369 0.01666
V1 0.01808 -0.05658 -0.11139
Mn1 0.01054 -0.05058 -0.01390
Mn2 -0.00950 -0.02728 0.02717
Mn3 -0.00942 0.01617 0.03367
Sb1 -0.04692 0.11785 0.10042
Sb2 0.01409 0.03871 0.15504
Sb3 -0.03549 -0.04693 -0.17559

strain yy -1%
stress -1.2665 -3.6353 -1.2324 0.0656 0.0217 0.0446
ε∞ 4.285767 4.129893 4.213059 0.076371 -0.117586 -0.004155
O1 -0.13093 0.22212 -0.04260
O2 -0.04817 0.08750 -0.01565
O3 -0.00737 -0.04151 -0.00942
O4 0.06967 0.04877 -0.00603
O5 -0.04438 -0.08051 0.03684
O6 -0.00320 -0.01681 -0.00951
O7 -0.06930 -0.05710 0.00730
O8 -0.06243 -0.08129 -0.00123
O9 0.07654 -0.02494 0.05126
O10 0.00913 0.05611 0.01709
O11 0.10012 -0.18702 0.01423
O12 0.06255 0.06528 -0.01056
O13 -0.01480 0.00929 -0.02183
V1 -0.01813 0.05492 0.11590
Mn1 -0.01149 0.05523 0.01688
Mn2 0.01217 0.03001 -0.02426
Mn3 0.01154 -0.02154 -0.03718
Sb1 0.04877 -0.12952 -0.10455
Sb2 -0.01891 -0.04195 -0.16644
Sb3 0.03862 0.05295 0.18975

strain zz +1%
stress 1.3149 1.1334 3.0307 0.0512 -0.0330 0.0100
ε∞ 4.306439 4.182017 4.272270 0.077595 -0.122006 0.000265
O1 0.08249 0.02822 0.12745
O2 0.00842 0.00873 -0.00750
O3 -0.01969 0.04275 0.06228
O4 -0.02071 0.02421 -0.03801
O5 0.08307 0.01640 -0.05484
O6 -0.04037 0.00002 0.03126
O7 0.02106 -0.03005 0.02773
O8 0.03819 -0.02581 -0.12958
O9 -0.07010 -0.01050 -0.15656
O10 0.02357 -0.03518 -0.11804
O11 -0.00066 0.03739 0.11826
O12 -0.03490 0.02270 0.10494
O13 0.03124 -0.05261 -0.02450
V1 -0.08170 -0.06340 -0.01640
Mn1 0.03448 0.02078 -0.01708
Mn2 0.01867 0.02890 0.01751
Mn3 -0.03848 -0.03526 0.05106
Sb1 -0.00775 0.01358 -0.00418
Sb2 -0.01404 -0.00427 -0.00339
Sb3 -0.01281 0.01339 0.02959

strain zz -1%
stress -1.4370 -1.2245 -3.2574 -0.0917 0.0269 -0.0185
ε∞ 4.278744 4.148818 4.187320 0.080009 -0.113691 0.002755
O1 -0.08682 -0.03593 -0.13967
O2 -0.01292 -0.01121 0.00934
O3 0.02008 -0.04928 -0.07109
O4 0.02750 -0.02917 0.04262
O5 -0.09066 -0.01930 0.05519
O6 0.05179 -0.00099 -0.03294
O7 -0.02426 0.03277 -0.03131
O8 -0.04364 0.03201 0.14227
O9 0.07397 0.01927 0.16832
O10 -0.02712 0.04151 0.12521
O11 -0.00174 -0.04041 -0.13367
O12 0.03883 -0.02748 -0.11620
O13 -0.03345 0.06102 0.02936
V1 0.08838 0.06439 0.02233
Mn1 -0.03595 -0.02388 0.01861
Mn2 -0.01708 -0.02959 -0.01379
Mn3 0.04358 0.03759 -0.05623
Sb1 0.00484 -0.01334 0.00513
Sb2 0.01092 0.00673 0.00183
Sb3 0.01375 -0.01473 -0.02531

strain yz +2%
stress -0.2695 -0.2069 0.0792 2.3631 0.0929 0.0582
ε∞ 4.301733 4.179121 4.225878 0.105688 -0.122072 0.001062
O1 -0.05395 0.12215 0.04165
O2 -0.07214 0.00441 0.02366
O3 0.09470 0.02804 0.14436
O4 0.06640 0.00582 0.04267
O5 -0.05277 -0.04969 0.05522
O6 -0.06355 0.01869 0.02271
O7 -0.07433 -0.00447 -0.06314
O8 0.01575 -0.03440 -0.03549
O9 -0.01329 -0.12267 -0.04565
O10 0.07660 -0.04715 -0.10897
O11 0.07289 -0.00689 0.11505
O12 -0.01542 0.04826 0.02686
O13 -0.12582 0.01704 -0.17277
V1 0.10099 -0.24882 -0.08801
Mn1 0.02243 -0.08302 0.03725
Mn2 0.00170 0.07538 0.09227
Mn3 -0.04131 0.10101 -0.06234
Sb1 0.01257 0.20645 -0.07039
Sb2 0.15224 0.32681 -0.02926
Sb3 -0.10369 -0.35695 0.07429

strain yz -2%
stress 0.1674 0.0210 -0.2055 -2.3816 -0.1062 -0.0677
ε∞ 4.284246 4.153081 4.234302 0.052296 -0.113576 0.001713
O1 0.05111 -0.12576 -0.05172
O2 0.05962 -0.00315 -0.02099
O3 -0.09420 -0.03764 -0.14833
O4 -0.05529 -0.00769 -0.04065
O5 0.04624 0.04337 -0.05045
O6 0.07664 -0.01819 -0.02510
O7 0.06624 0.00405 0.05995
O8 -0.02083 0.04261 0.04513
O9 0.01796 0.13320 0.05754
O10 -0.07860 0.05510 0.11307
O11 -0.07181 -0.00159 -0.12447
O12 0.02078 -0.05439 -0.03556
O13 0.12204 -0.00830 0.17505
V1 -0.09874 0.24459 0.09010
Mn1 -0.02206 0.07930 -0.03399
Mn2 0.00418 -0.07608 -0.09332
Mn3 0.04501 -0.09831 0.05788
Sb1 -0.01560 -0.20283 0.06665
Sb2 -0.15582 -0.32061 0.01407
Sb3 0.10313 0.35232 -0.05488

strain xz +2%
stress -0.5760 -0.0941 -0.1747 0.1057 3.0647 -0.2074
ε∞ 4.292931 4.162424 4.224615 0.075454 -0.091164 0.009959
O1 0.02900 -0.04278 0.21085
O2 -0.08442 -0.07289 0.07056
O3 -0.09025 0.12008 -0.03224
O4 -0.09495 0.06349 -0.10445
O5 -0.32729 -0.05122 0.19274
O6 0.02132 -0.05525 -0.14353
O7 0.09524 -0.07117 0.10483
O8 -0.08527 0.03615 0.12663
O9 -0.15362 0.00596 -0.17518
O10 0.00274 0.08917 0.06014
O11 0.07324 0.09086 -0.02634
O12 0.08187 -0.02511 -0.13277
O13 0.12144 -0.11175 0.06944
V1 0.51367 -0.04341 -0.24894
Mn1 0.07364 0.02259 0.09689
Mn2 -0.16024 0.06959 0.08373
Mn3 -0.17244 -0.02563 -0.07946
Sb1 0.05280 -0.00537 -0.02642
Sb2 -0.19316 0.07392 0.00364
Sb3 0.29668 -0.06726 -0.05012

strain xz -2%
stress 0.3177 -0.0070 -0.0558 -0.0939 -3.0390 0.1773
ε∞ 4.291090 4.169013 4.234677 0.082117 -0.143946 -0.007943
O1 -0.03253 0.04096 -0.21339
O2 0.08491 0.06442 -0.07621
O3 0.10268 -0.13448 0.03263
O4 0.10408 -0.07290 0.10364
O5 0.28265 0.05058 -0.17498
O6 -0.00597 0.04839 0.13790
O7 -0.10203 0.07759 -0.10468
O8 0.08040 -0.03076 -0.11654
O9 0.16180 -0.00664 0.18998
O10 -0.00252 -0.07283 -0.05304
O11 -0.07307 -0.09292 0.00935
O12 -0.07605 0.02122 0.12268
O13 -0.13520 0.12722 -0.07255
V1 -0.47730 0.05043 0.22549
Mn1 -0.07956 -0.02973 -0.09289
Mn2 0.15227 -0.07394 -0.07560
Mn3 0.17672 0.02855 0.08082
Sb1 -0.05738 0.01470 0.03494
Sb2 0.19795 -0.07032 0.00717
Sb3 -0.30186 0.06044 0.03526

strain xy +2%
stress 0.0364 -0.1867 -0.0305 0.0777 -0.1942 2.4468
ε∞ 4.289858 4.173543 4.226447 0.080479 -0.117397 0.018829
O1 -0.12268 0.25181 0.00673
O2 -0.00215 0.16162 -0.06595
O3 0.17550 0.00032 0.18878
O4 -0.00761 -0.18849 0.07544
O5 0.13417 0.02639 -0.06394
O6 0.03947 -0.05145 -0.11445
O7 0.01496 0.19668 -0.07902
O8 0.04266 0.17761 0.04367
O9 0.06591 -0.14617 -0.01936
O10 -0.13568 -0.01834 0.14794
O11 0.15824 -0.18332 0.04781
O12 -0.05865 -0.17826 -0.04524
O13 -0.17529 0.04719 -0.18585
V1 -0.06250 0.07764 0.07567
Mn1 0.00459 0.04297 0.11570
Mn2 -0.03678 -0.00161 0.06601
Mn3 0.02791 -0.02215 -0.12626
Sb1 -0.11741 -0.14205 -0.07557
Sb2 0.09650 0.04433 0.27714
Sb3 -0.04117 -0.09472 -0.26928

strain xy -2%
stress -0.2446 -0.0374 -0.0872 -0.0490 0.1897 -2.4544
ε∞ 4.295488 4.158144 4.232303 0.077495 -0.117878 -0.015708
O1 0.11543 -0.23632 -0.01255
O2 -0.01875 -0.16260 0.07055
O3 -0.17219 -0.00122 -0.18480
O4 0.02921 0.19020 -0.08013
O5 -0.13949 -0.03271 0.06997
O6 -0.03776 0.05099 0.11219
O7 -0.03291 -0.20165 0.08315
O8 -0.05634 -0.18628 -0.04532
O9 -0.05535 0.14049 0.02443
O10 0.14136 0.01981 -0.14633
O11 -0.14120 0.17357 -0.04999
O12 0.07319 0.18817 0.04670
O13 0.16682 -0.04521 0.17690
V1 0.05660 -0.08234 -0.07834
Mn1 -0.00132 -0.04042 -0.12084
Mn2 0.04411 0.00700 -0.05890
Mn3 -0.03099 0.01879 0.13218
Sb1 0.11583 0.14856 0.06473
Sb2 -0.09577 -0.04573 -0.28300
Sb3 0.03955 0.09690 0.27939
```

For the strain xx, ε∞ xx has the slope (4.340424 − 4.245328)/0.02 = 4.7548. The slope of the inverse is −ε∞⁻¹ (slope) ε∞⁻¹. Here and for the indices, ε∞ is the unstrained one of the permittivity's run, from a mesh of 4×4×3, whose xx, yy, zz, yz, xz and xy are 4.3286, 4.1910, 4.2478, 0.0851, -0.1129, 0.0074. With the light's pairs xx, yy, zz, yz, xz and xy as rows and the strains as columns, and averaged over the symmetry, p with the atoms held is:

```
-0.255  -0.035  -0.073  -0.023  -0.006   0.008
-0.059  -0.203  -0.095  -0.034   0.009  -0.022
-0.087  -0.090  -0.235   0.015   0.010   0.008
-0.019  -0.009   0.014  -0.075   0.008  -0.005
-0.029  -0.002   0.014   0.011  -0.071   0.001
 0.005  -0.030   0.007  -0.001  -0.023  -0.048
```

The strain's forces shift the atoms by the inverse of the force constants times those forces, and the Raman tensors turn the shifts into a further change of ε∞, 4π/V times their product. That adds:

```
 0.117   0.092   0.110   0.016  -0.008   0.015
 0.126   0.093   0.120   0.018   0.015  -0.002
 0.115   0.111   0.106   0.025   0.018   0.003
-0.003   0.011   0.007   0.014   0.001   0.004
-0.006   0.026  -0.015   0.004   0.040  -0.005
 0.016   0.003   0.009  -0.003   0.002   0.015
```

So the whole tensor is:

```
-0.138   0.057   0.037  -0.007  -0.014   0.022
 0.067  -0.110   0.025  -0.016   0.024  -0.024
 0.028   0.021  -0.129   0.040   0.027   0.012
-0.022   0.002   0.021  -0.061   0.010  -0.001
-0.035   0.023   0.000   0.015  -0.031  -0.004
 0.020  -0.027   0.016  -0.004  -0.021  -0.033
```

The strain xx was repeated from a mesh of 5×4×3, which returned these values of ε∞ for its two senses:

```
4.385203 4.203654 4.265814 0.089429 -0.109000 0.007651
4.288145 4.181435 4.233194 0.081212 -0.116611 0.008869
```

Its largest entry is p₁₁ = -0.138. The tests of the frequencies move the ions' part by up to 0.0000, and an error of 3% in every Raman tensor, half of the largest change that the finer mesh made in a tensor's square, by up to 0.0033. That repeat moves its column by up to 0.0053. In quadrature, and rounded up, that is ±0.007. The cutoff and the size of the strains weren't tested.

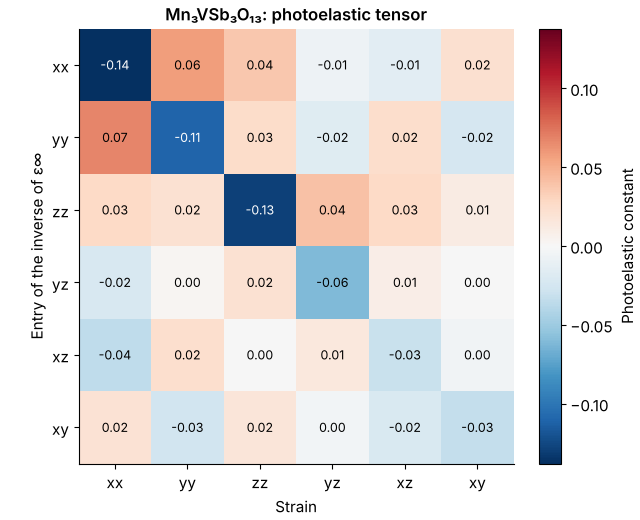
The photoelastic constants of polymorph F3 of Mn3VSb3O13, with the atoms free: the change of each entry of the inverse of ε∞ for each strain.

The same stresses and forces give the elastic constants in GPa, with the atoms free:

```
227.3  106.1  114.2   -3.4  -17.3    7.7
106.1  254.2   98.0   -1.9   -3.2   10.5
114.2   98.0  215.8  -16.0   -8.3    6.9
 -3.4   -1.9  -16.0   74.6    2.4   -6.5
-17.3   -3.2   -8.3    2.4   74.9   -3.5
  7.7   10.5    6.9   -6.5   -3.5   56.0
```

Their inverse gives the strains for a pressure of 1 GPa as -0.2226, -0.2041, -0.2634, -0.0613, -0.0831, 0.0890%. Through p, ε∞ then changes by -0.00234, 0.00039 and -0.00357 along x, y and z, and over 2n that is -0.00056, 0.00010 and -0.00087 in the index for each GPa.

Sound bends light in proportion to n⁶p²/ρv³. The density ρ is 5534 kg/m³, and the speed v of a compression along each axis, taken as √(C/ρ) with that axis's own constant, is 6408, 6777 and 6244 m/s. With the light's polarisation as rows and the sound's direction as columns, the figures in 10⁻¹⁵ s³/kg are:

```
1.06  0.16  0.08
0.23  0.52  0.03
0.04  0.02  0.95
```

That leaves out the coupling to shear waves along an axis of low symmetry.

The error bars are numerical, and rounded up. They leave out the functional's own error, which is usually the larger, and all effects of temperature.

These are this log's own runs. The modes and the unstrained crystal's tensors are from those of the earlier logs, whose wall times name their builds.

```
Our DFT code, r²SCAN+rVV10+U with spin, the stress and forces of a strained cell: 20 atoms (P1 at rest), 7×7×4 k-points, 500 eV, 35 s (median of 12 runs) on one NVIDIA H100 GPU
Our DFT code, HSE06 with spin, ε∞ of a strained cell: 20 atoms (P1 at rest), 3×3×2 k-points, 500 eV, 75 s (median of 12 runs) on one NVIDIA H100 GPU
Our DFT code, HSE06 with spin, ε∞ of a strained cell, from a finer mesh: 20 atoms (P1 at rest), 5×4×3 k-points, 500 eV, 3.5 min (median of 2 runs) on one NVIDIA H100 GPU
```
